# Isotope shifts of the vibrations: YbTi6CoSbAuF36, polymorph F3

The nominal charges in YbTi6CoSbAuF36 are Yb +3, Ti +4, Co +3, Sb +3, Au +3 and F -1.

The state of this polymorph that was run is F3-1.

The modes are from r²SCAN+rVV10 with a Hubbard U of 1.29 eV on Au, 4.57 eV on Co and 3.39 eV on Yb, in our DFT code. The log of the vibrations tells of the spins and the U.

Changing an isotope changes the masses and leaves the force constants alone, so the shifts show which atoms each line belongs to. The dynamical matrix was built again from the force constants that were calculated for the vibrations at Γ, with each of the elements below in turn given another mass, and modes were paired by the overlap of their eigenvectors. A star marks a pair whose squared overlap is under 0.7, where the new mass mixes neighbouring modes and the shift means little. The masses are physical constants.

| Element | Usual mass (amu) | Substituted mass (amu) |
| --- | --- | --- |
| Ti | 47.867 | 49.945 |
| Sb | 121.760 | 122.904 |

| cm⁻¹ | Symmetry | Ti's share (%), and shift with ⁵⁰Ti (cm⁻¹) | Sb's share (%), and shift with ¹²³Sb (cm⁻¹) |
| --- | --- | --- | --- |
| 41.7 | A | 11, -0.10 | 6, -0.01 |
| 45.3 | A | 9, -0.09 | 12, -0.03 |
| 47.6 | A | 13, -0.13 | 9, -0.02 |
| 55.3 | A | 18, -0.23 | 7, -0.02 |
| 56.9 | A | 14, -0.17 | 18, -0.05 |
| 62.7 | A | 5, -0.07 | 6, -0.02 |
| 68.7 | A | 6, -0.09 | 3, -0.01 |
| 70.9 | A | 12, -0.18 | 6, -0.02 |
| 72.1 | A | 7, -0.12 | 1, 0.00 |
| 75.1 | A | 12, -0.19 | 9, -0.03 |
| 75.8 | A | 10, -0.17 | 4, -0.02 |
| 85.4 | A | 9, -0.17 | 3, -0.01 |
| 87.6 | A | 11, -0.21 | 3, -0.01 |
| 89.1 | A | 17, -0.33 | 4, -0.02 |
| 92.5 | A | 5, -0.09 | 2, -0.01 |
| 93.9 | A | 18, -0.36 | 7, -0.03 |
| 97.5 | A | 14, -0.30 | 2, -0.01 |
| 101.8 | A | 10, -0.23 | 1, -0.01 |
| 104.3 | A | 14, -0.32 | 6, -0.03 |
| 105.6 | A | 12, -0.26 | 1, 0.00 |
| 108.5 | A | 11, -0.25 | 4, -0.02 |
| 111.7 | A | 8, -0.19 | 4, -0.02 |
| 114.8 | A | 5, -0.13 | 1, 0.00 |
| 118.8 | A | 6, -0.16 | 0, 0.00 |
| 125.0 | A | 7, -0.18 | 0, 0.00 |
| 125.6 | A | 10, -0.28 | 0, 0.00 |
| 128.5 | A | 7, -0.18 | 1, 0.00 |
| 131.0 | A | 13, -0.38 | 0, 0.00 |
| 133.0 | A | 7, -0.20 | 1, -0.01 |
| 136.8 | A | 8, -0.24 | 1, -0.01 |
| 138.7 | A | 8, -0.25 | 2, -0.01 |
| 142.3 | A | 8, -0.24 | 2, -0.01 |
| 150.1 | A | 8, -0.27 | 1, -0.01 |
| 151.1 | A | 4, -0.15 | 1, 0.00 |
| 152.2 | A | 7, -0.23 | 0, 0.00 |
| 153.3 | A | 12, -0.40 | 0, 0.00 |
| 158.5 | A | 11, -0.36 | 0, 0.00 |
| 162.5 | A | 5, -0.17 | 1, 0.00 |
| 163.5 | A | 4, -0.15 | 1, -0.01 |
| 165.1 | A | 11, -0.40 | 2, -0.01 |
| 169.0 | A | 8, -0.27 | 0, 0.00 |
| 173.0 | A | 10, -0.35 | 0, 0.00 |
| 177.8 | A | 8, -0.30 | 1, -0.01 |
| 180.0 | A | 10, -0.39 | 1, -0.01 |
| 183.6 | A | 10, -0.42 | 0, 0.00 |
| 185.1 | A | 8, -0.30 | 2, -0.02 |
| 191.4 | A | 7, -0.29 | 1, -0.01 |
| 193.2 | A | 9, -0.38 | 1, -0.01 |
| 196.2 | A | 4, -0.16 | 0, 0.00 |
| 197.3 | A | 9, -0.38 | 0, 0.00 |
| 198.9 | A | 6, -0.25 | 0, 0.00 |
| 205.6 | A | 8, -0.37 | 0, 0.00 |
| 209.5 | A | 8, -0.37 | 1, -0.01 |
| 212.8 | A | 8, -0.34 | 1, -0.01 |
| 217.4 | A | 5, -0.25 | 1, -0.01 |
| 221.0 | A | 6, -0.28 | 0, 0.00 |
| 222.2 | A | 10, -0.46 | 0, 0.00 |
| 225.4 | A | 16, -0.82 | 0, 0.00 |
| 230.2 | A | 17, -0.81 | 1, -0.01 |
| 233.5 | A | 7, -0.35 | 2, -0.02 |
| 238.2 | A | 5, -0.27 | 1, -0.02 |
| 241.2 | A | 11, -0.59 | 8, -0.10 |
| 241.8 | A | 8, -0.36 | 5, -0.06 |
| 248.2 | A | 14, -0.80 | 1, -0.01 |
| 250.7 | A | 18, -0.95 | 5, -0.06 |
| 252.5 | A | 13, -0.66 | 0, 0.00 |
| 257.6 | A | 11, -0.58 | 2, -0.02 |
| 261.4 | A | 14, -0.83 | 1, -0.01 |
| 264.7 | A | 8, -0.46 | 3, -0.03 |
| 270.4 | A | 9, -0.53 | 8, -0.10 |
| 273.0 | A | 14, -0.82 | 3, -0.04 |
| 277.2 | A | 16, -0.95 | 1, -0.01 |
| 280.0 | A | 16, -0.94 | 3, -0.04 |
| 281.5 | A | 11, -0.69 | 4, -0.05 |
| 286.1 | A | 17, -1.11 | 2, -0.03 |
| 287.4 | A | 9, -0.52 | 1, -0.01 |
| 291.3 | A | 17, -1.21 | 2, -0.02 |
| 292.5 | A | 15, -0.76 | 2, -0.02 |
| 296.1 | A | 9, -0.59 | 1, -0.02 |
| 297.7 | A | 11, -0.80 | 1, -0.02 |
| 298.7 | A | 16, -0.92 | 1, -0.01 |
| 301.7 | A | 14, -0.94 | 3, -0.04 |
| 304.6 | A | 14, -0.89 | 1, -0.01 |
| 308.2 | A | 6, -0.42 | 0, -0.01 |
| 314.4 | A | 12, -0.83 | 1, -0.01 |
| 316.6 | A | 11, -0.81 | 5, -0.07 |
| 317.7 | A | 18, -1.19 | 0, -0.01 |
| 322.0 | A | 14, -0.95 | 0, 0.00 |
| 326.4 | A | 10, -0.68 | 6, -0.09 |
| 327.3 | A | 17, -1.14 | 1, -0.01 |
| 335.1 | A | 3, -0.22 | 2, -0.04 |
| 340.1 | A | 13, -0.89 | 0, -0.01 |
| 340.8 | A | 16, -1.17 | 1, -0.01 |
| 350.1 | A | 20, -1.49 | 0, 0.00 |
| 353.4 | A | 16, -1.15 | 0, 0.00 |
| 356.8 | A | 13, -0.98 | 0, 0.00 |
| 379.6 | A | 43, -3.48 | 0, 0.00 |
| 384.9 | A | 14, -1.28 | 0, 0.00 |
| 389.6 | A | 24, -1.82 | 0, 0.00 |
| 433.1 | A | 7, -0.65 | 0, 0.00 |
| 438.0 | A | 3, -0.29 | 0, 0.00 |
| 444.2 | A | 4, -0.37 | 0, 0.00 |
| 447.1 | A | 9, -0.87 | 0, 0.00 |
| 466.9 | A | 12, -1.24 | 0, 0.00 |
| 474.6 | A | 17, -1.80 | 0, 0.00 |
| 484.0 | A | 24, -2.34 | 0, 0.00 |
| 490.4 | A | 10, -1.08 | 0, 0.00 |
| 494.7 | A | 19, -1.82 | 0, 0.00 |
| 507.2 | A | 30, -3.12 | 0, 0.00 |
| 510.1 | A | 5, -0.52 | 2, -0.05 |
| 526.9 | A | 27, -2.88 | 0, 0.00 |
| 532.4 | A | 21, -2.30 | 0, -0.01 |
| 543.4 | A | 27, -3.04 | 0, -0.01 |
| 559.6 | A | 17, -2.08 | 1, -0.03 |
| 566.3 | A | 27, -3.02 | 0, 0.00 |
| 573.5 | A | 28, -3.34 | 0, 0.00 |
| 589.1 | A | 22, -2.73 | 0, -0.01 |
| 608.6 | A | 10, -1.31 | 0, -0.01 |
| 612.1 | A | 24, -3.12 | 0, 0.00 |
| 621.5 | A | 22, -2.70 | 0, 0.00 |
| 625.0 | A | 10, -1.30 | 0, 0.00 |
| 646.9 | A | 18, -2.39 | 0, 0.00 |
| 652.8 | A | 4, -0.53 | 6, -0.17 |
| 657.5 | A | 1, -0.12 | 14, -0.44 |
| 664.0 | A | 6, -0.77 | 0, 0.00 |
| 676.9 | A | 3, -0.50 | 7, -0.22 |
| 699.4 | A | 25, -3.57 | 1, -0.03 |
| 705.3 | A | 28, -4.19 | 4, -0.13 |
| 715.7 | A | 7, -0.94 | 15, -0.50 |
| 728.3 | A | 28, -4.22 | 2, -0.06 |
| 741.3 | A | 28, -4.33 | 0, 0.00 |
| 754.4 | A | 27, -4.18 | 1, -0.03 |
| 768.1 | A | 30, -4.75 | 0, 0.00 |
| 772.6 | A | 30, -4.83 | 2, -0.06 |
| 792.0 | A | 34, -5.63 | 1, -0.02 |

For a small change of mass, or a mode that the element dominates, and unless the mode mixes with a near one of its own symmetry, a shift is close to ω[√(1 − s(1 − m/m′)) − 1], where m and m′ are the two masses and s is the element's share of the kinetic energy. That is exact for a diatomic molecule, and for any mode to first order in the change of mass. For the mode at 792 cm⁻¹ (A) with ⁵⁰Ti that is 792.0 × [√(1 − 0.343 × 0.0416) − 1] = -5.67 cm⁻¹, against -5.63 from the whole matrix. The shifts are harmonic, and leave out the change of volume and the disorder of a mixture of isotopes.

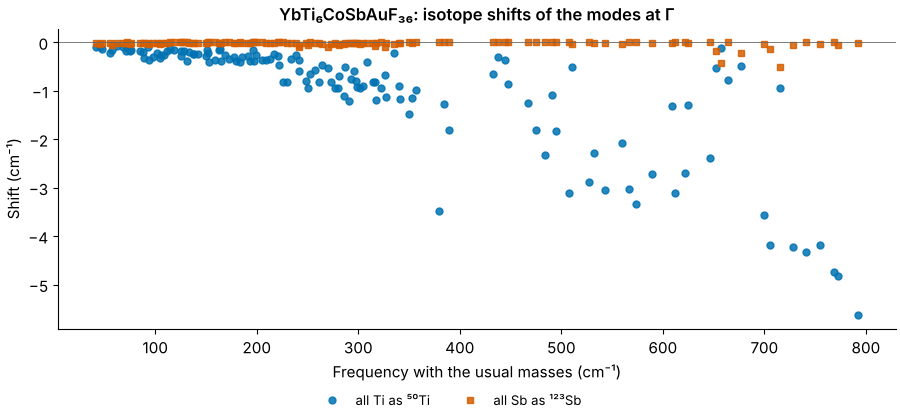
How far each real mode at Γ of polymorph F3 of YbTi6CoSbAuF36 moves when all atoms of one element are given another isotope's mass.
